# The electronic properties of each polymorph of Ca9Ge4Kr5O27

The nominal charges in Ca9Ge4Kr5O27 are Ca +2, Ge +4, Kr +4 and O -2. A search with a learned interatomic potential found its low states, of which a few were chosen to stand for the rest. The states were relaxed in DFT (VASP 6.6.1, r²SCAN+rVV10, PAW, a cutoff of 600 eV, no spin-orbit coupling and no U), keeping their symmetry. They were picked by the potential's energies, as the lowest states of the close polymorphs and of some unlike ones, with samples of the orderings, so some low states are left out. The relaxations used a coarser k-mesh than the final energies and bands. Spins started parallel, so other magnetic orders weren't tried here. A structure is given by its space group, its conventional cell in Å and degrees, and one atom of each site, with its Wyckoff position and fractional coordinates. Wave vectors and meshes refer to the primitive cell that was calculated, which isn't always the one printed. An atom's neighbours are those within 1.2 times the distance of its nearest, with each distance scaled by the two atoms' covalent radii, and any within the sum of those radii.

The states, with their space group (at a looser tolerance than in the listed structures), their energy in meV per atom above the lowest in DFT and in the learned potential, their volume in Å³/atom, and their r²SCAN+rVV10 gap in eV:
S5 (an ordered state), P1: 0.0, +0.7, 18.14, 0.73, spin-polarised
S36 (an ordered state), P1: +0.1, +1.7, 17.94, 0.57, spin-polarised
S3 (an ordered state), P1: +0.3, +0.6, 18.21, 0.74, spin-polarised
F1-1 (one ordering of polymorph F1), P1: +0.6, 0.0, 18.00, 0.59, spin-polarised
S8 (an ordered state), P1: +1.8, +1.0, 18.37, 0.49, spin-polarised
S4 (an ordered state), P1: +2.2, +0.7, 18.23, 0.46, spin-polarised
S2 (an ordered state), P1: +2.3, +0.6, 18.61, 0.39, not fully relaxed, spin-polarised
S6 (an ordered state), P1: +2.5, +0.9, 18.61, 0.51, spin-polarised
S9 (an ordered state), P1: +2.9, +1.1, 18.51, 0.53, spin-polarised
S66 (an ordered state), P1: +3.1, +2.6, 18.64, 0.44, not fully relaxed, spin-polarised
S18 (an ordered state), P1: +3.4, +1.2, 18.73, 0.58, spin-polarised
S48 (an ordered state), P1: +5.1, +2.2, 19.13, 0.67, spin-polarised
S53 (an ordered state), P1: +6.1, +2.3, 19.61, 0.55, spin-polarised
F1-SQS (a special quasirandom structure of polymorph F1), P1: +209.8, +262.5, 17.61, 0.12, not fully relaxed, spin-polarised

The polymorphs in DFT, with the static energy of the lowest state calculated for each, in meV per atom above the lowest of all and then against the competing mixture:
S5: 0.0, +112.9
S36: +0.1, +113.0
S3: +0.3, +113.2
F1: +0.6, +113.5
S8: +1.8, +114.7
S4: +2.2, +115.1
S2: +2.3, +115.2
S6: +2.5, +115.3
S9: +2.9, +115.8
S66: +3.1, +115.9
S18: +3.4, +116.2
S48: +5.1, +118.0
S53: +6.1, +119.0
Of the potential's leading polymorphs, S71 has no DFT result.
In static DFT Ca9Ge4Kr5O27 lies 112.9 meV/atom above Ca2GeO4, Kr, CaO2 and O2, which are DFT's lowest mixture of the solids that the potential put in a mixture at any temperature. With the potential's free energies shifted by DFT, the lowest polymorph with DFT and its free energy above the products in meV per atom are S36 at +115.4 at 100 K, S36 at +159.8 at 300 K, S36 at +193.7 at 450 K, S36 at +226.6 at 600 K and S66 at +290.1 at 900 K. On that basis, at 100 K Ca9Ge4Kr5O27 is unstable, and would split into Ca2GeO4, CaO2, Kr and O2 gas; at 300, 450, 600 and 900 K it is unstable, and would split into Ca2GeO4, CaO, Kr gas and O2 gas.

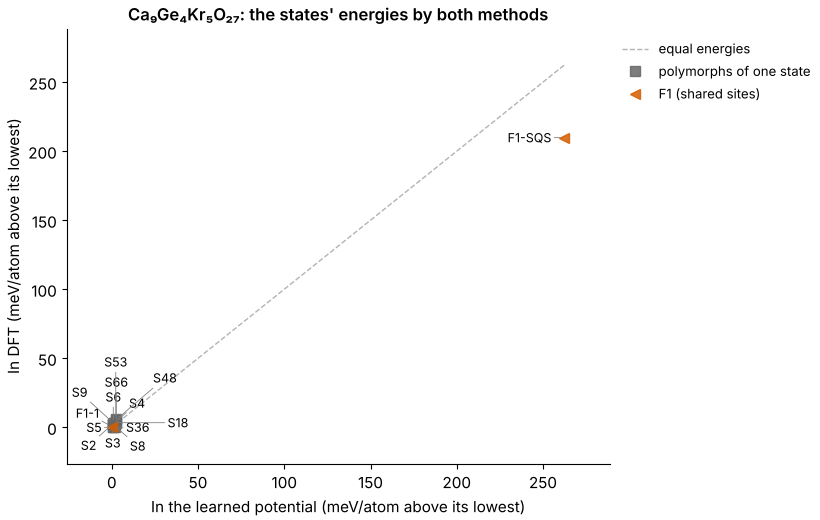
The static energies of the 14 states calculated in r²SCAN+rVV10 against the learned potential's, by polymorph. DFT puts S5 lowest, and the potential's lowest of these, F1-1, 0.6 meV/atom above it. After a common shift the two differ by 13.9 meV/atom, as a root mean square.

## Each polymorph's properties

The polymorphs' properties are for static structures, with no thermal expansion and no shift of the gap by vibrations.

Polymorph S5, which is taken as one ordered structure:
volume: 18.14 Å³/atom
r²SCAN+rVV10 gap: 0.730 eV
r²SCAN+rVV10 direct gap: 0.756 eV
net moment: 0.089 μB/atom
mean inverse hole mass: 0.05 per electron mass
mean inverse electron mass: 0.03 per electron mass

Polymorph S36, which is taken as one ordered structure:
volume: 17.94 Å³/atom
r²SCAN+rVV10 gap: 0.572 eV
r²SCAN+rVV10 direct gap: 0.573 eV
net moment: 0.178 μB/atom
mean inverse hole mass: 0.02 per electron mass
mean inverse electron mass: 0.02 per electron mass

Polymorph S3, which is taken as one ordered structure:
volume: 18.21 Å³/atom
r²SCAN+rVV10 gap: 0.743 eV
r²SCAN+rVV10 direct gap: 0.771 eV
net moment: 0.178 μB/atom
mean inverse hole mass: 0.05 per electron mass
mean inverse electron mass: 0.03 per electron mass

Polymorph F1, from its one ordering with a weight in DFT, F1-1:
volume: 18.00 Å³/atom
r²SCAN+rVV10 gap: 0.585 eV
r²SCAN+rVV10 direct gap: 0.617 eV
net moment: 0.178 μB/atom
mean inverse hole mass: 0.05 per electron mass
mean inverse electron mass: 0.03 per electron mass

Polymorph S8, which is taken as one ordered structure:
volume: 18.37 Å³/atom
r²SCAN+rVV10 gap: 0.487 eV
r²SCAN+rVV10 direct gap: 0.514 eV
net moment: 0.178 μB/atom
mean inverse hole mass: 0.04 per electron mass
mean inverse electron mass: 0.04 per electron mass

Polymorph S4, which is taken as one ordered structure:
volume: 18.23 Å³/atom
r²SCAN+rVV10 gap: 0.461 eV
r²SCAN+rVV10 direct gap: 0.486 eV
net moment: 0.178 μB/atom
mean inverse hole mass: 0.03 per electron mass
mean inverse electron mass: 0.02 per electron mass

Polymorph S2, which is taken as one ordered structure:
volume: 18.61 Å³/atom
r²SCAN+rVV10 gap: 0.389 eV
r²SCAN+rVV10 direct gap: 0.405 eV
net moment: 0.178 μB/atom
mean inverse hole mass: 0.06 per electron mass
mean inverse electron mass: 0.01 per electron mass

Polymorph S6, which is taken as one ordered structure:
volume: 18.61 Å³/atom
r²SCAN+rVV10 gap: 0.508 eV
r²SCAN+rVV10 direct gap: 0.509 eV
net moment: 0.089 μB/atom
mean inverse hole mass: 0.04 per electron mass
mean inverse electron mass: 0.01 per electron mass

Polymorph S9, which is taken as one ordered structure:
volume: 18.51 Å³/atom
r²SCAN+rVV10 gap: 0.534 eV
r²SCAN+rVV10 direct gap: 0.562 eV
net moment: 0.178 μB/atom
mean inverse hole mass: 0.05 per electron mass
mean inverse electron mass: 0.02 per electron mass

Polymorph S66, which is taken as one ordered structure:
volume: 18.64 Å³/atom
r²SCAN+rVV10 gap: 0.437 eV
r²SCAN+rVV10 direct gap: 0.442 eV
net moment: 0.178 μB/atom
mean inverse hole mass: 0.10 per electron mass
mean inverse electron mass: 0.03 per electron mass

Polymorph S18, which is taken as one ordered structure:
volume: 18.73 Å³/atom
r²SCAN+rVV10 gap: 0.584 eV
r²SCAN+rVV10 direct gap: 0.611 eV
net moment: 0.178 μB/atom
mean inverse hole mass: 0.08 per electron mass
mean inverse electron mass: 0.03 per electron mass

Polymorph S48, which is taken as one ordered structure:
volume: 19.13 Å³/atom
r²SCAN+rVV10 gap: 0.670 eV
r²SCAN+rVV10 direct gap: 0.695 eV
net moment: 0.178 μB/atom
mean inverse hole mass: 0.03 per electron mass
mean inverse electron mass: 0.04 per electron mass

Polymorph S53, which is taken as one ordered structure:
volume: 19.61 Å³/atom
r²SCAN+rVV10 gap: 0.547 eV
r²SCAN+rVV10 direct gap: 0.547 eV
net moment: 0.178 μB/atom
mean inverse hole mass: 0.01 per electron mass
mean inverse electron mass: 0.02 per electron mass

The mean density of states of polymorph F1 at 300 K, per eV and atom, every 0.2 eV from -8 eV, with each ordering's valence top or Fermi level at 0:
0.20 0.11 0.03 0.00 0.12 0.61 0.50 0.39 0.26 0.01 0.07 0.15 0.07 0.30 0.62 0.52 0.55 0.78 0.84 0.90 0.74 0.53 0.38 0.12 0.03 0.23 0.61 0.82 0.87 0.81 0.97 0.89 0.96 0.85 0.76 0.44 0.28 0.12 0.04 0.02 0.08 0.01 0.01 0.10 0.26 0.18 0.14 0.18 0.01 0.00 0.00 0.00 0.00 0.00 0.00 0.00 0.00 0.00 0.01 0.01 0.04 0.08 0.11 0.09 0.13 0.19 0.26 0.37 0.45 0.45 0.56 0.63 0.66 0.63 0.66 0.68 0.76 0.68 0.72 0.75

The mean density of states of polymorph F1 at 900 K, per eV and atom, every 0.2 eV from -8 eV, with each ordering's valence top or Fermi level at 0:
0.20 0.11 0.03 0.00 0.12 0.61 0.50 0.39 0.26 0.01 0.07 0.15 0.07 0.30 0.62 0.52 0.55 0.78 0.84 0.90 0.74 0.53 0.38 0.12 0.03 0.23 0.61 0.82 0.87 0.81 0.97 0.89 0.96 0.85 0.76 0.44 0.28 0.12 0.04 0.02 0.08 0.01 0.01 0.10 0.26 0.18 0.14 0.18 0.01 0.00 0.00 0.00 0.00 0.00 0.00 0.00 0.00 0.00 0.01 0.01 0.04 0.08 0.11 0.09 0.13 0.19 0.26 0.37 0.45 0.45 0.56 0.63 0.66 0.63 0.66 0.68 0.76 0.68 0.72 0.75

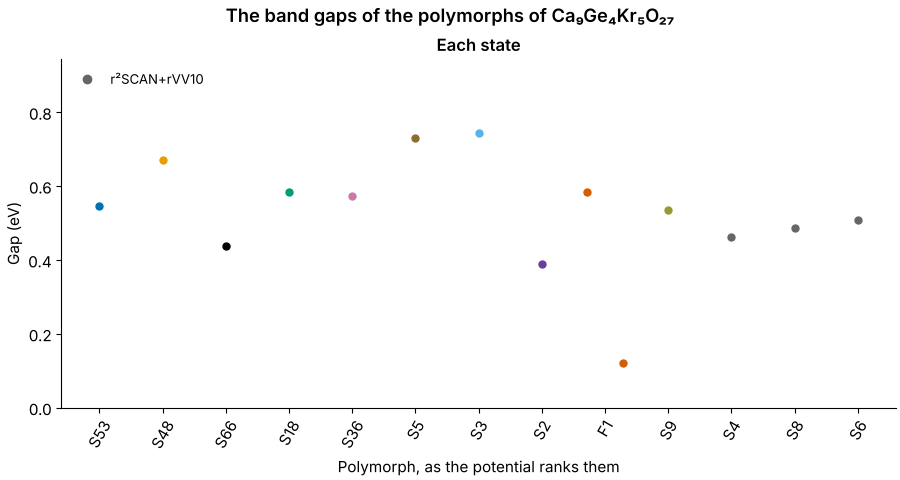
The gaps of each polymorph's states that have DFT; in r²SCAN+rVV10 S53 has 0.55 eV.

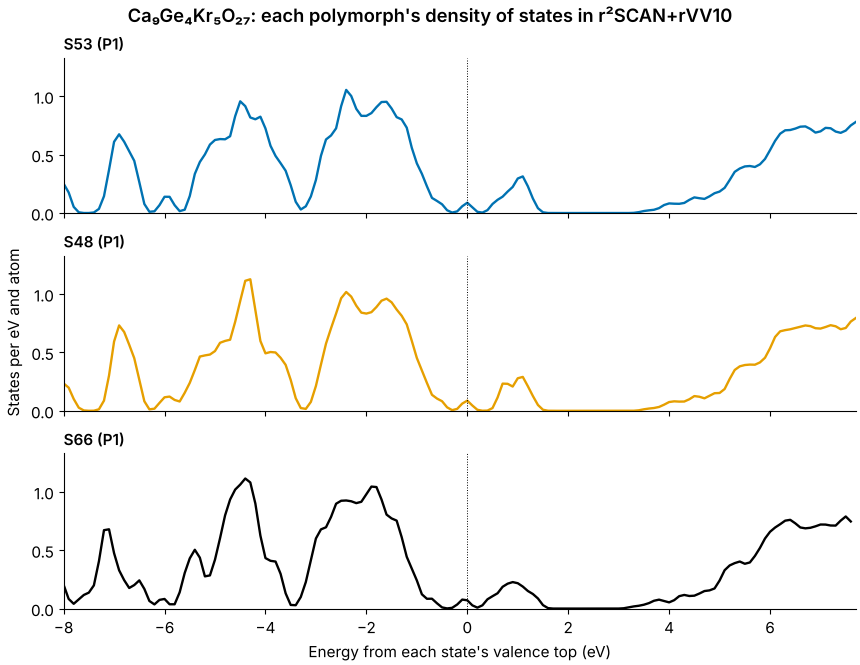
The density of states of S53, S48 and S66, the lowest 3 polymorphs in the potential at 300 K that have DFT. Each state's valence top is put at 0, and each is smeared by 0.1 eV.
